# Electron–phonon coupling and superconductivity: LuGa2W3, polymorph S1

LuGa2W3 is treated as an alloy, with no charges.

## Electron–phonon coupling and superconductivity of LuGa2W3 in polymorph S1

Structure: S1 (P21/m), 24 atoms

Phonons scatter a metal's electrons between states at the Fermi level, and the strength λ of that scattering sets their extra mass and whether they pair. It is λ = N Σ ⟨|∂H/∂q|²⟩/ω², summed over the modes of a supercell, where N is its density of states for one spin, q is a mode's mass-weighted amplitude, and the mean is over pairs of states at the Fermi level.

The modes are sorted by frequency into groups. A group's modes are displaced together, each by A/ω with a random sign, so that the mean square change ΔH of the Hamiltonian is A² times the group's sum, apart from cross terms that average out over patterns of signs. A is set so that no atom moves by more than 0.04 Å. VASP calculates each arrangement forward and reversed. Its Hamiltonian is rebuilt among the states at rest within 2 eV of the Fermi level, from its levels and the overlaps of the smooth orbitals, and ΔH is half the difference of the two.

Gaussians stand for the Fermi surface, and their width is their standard deviation. S is the weighted sum of |ΔH|² over pairs of different states, and P their weight. Pairs that lie too close in wave vector for the supercell to tell apart have the rest of the weight, n² − P, where n is the mesh's own density of states. They take D, the variance of the states' own shifts. So the mean square is [S + (n² − P) D]/n², or S/P where P exceeds n².

The modes are those of the learned potential PET-MAD. The same runs correct their stiffness: r is DFT's restoring work on a group, −Σ F·u over the atoms' forces and displacements, over the potential's, which is A² for each mode. A group's coupling is then λ = N × mean square/(A² r), and its frequency is the potential's times √r.

### The density of states

The electron density of the primitive cell of 24 atoms was converged on a mesh of 6×4×2, in r²SCAN+rVV10:

```
ENCUT = 500
EDIFF = 2.4e-06
NBANDS = 208
ISMEAR = 0
SIGMA = 0.15
METAGGA = R2SCAN
LUSE_VDW = True
BPARAM = 11.95
CPARAM = 0.0093
ISYM = -1
```

```
       N       E                     dE             d eps       ncg     rms          rms(c)
DAV:   1    -0.882883319202E+03   -0.88288E+03   -0.17736E+01 14250   0.392E+01    0.899E+01
DAV:   2    -0.886631775916E+03   -0.37485E+01   -0.49595E+01 15760   0.397E+01    0.609E+01
DAV:   3    -0.902950379637E+03   -0.16319E+02   -0.13091E+02 16180   0.517E+01    0.428E+01
DAV:   4    -0.880280761444E+03    0.22670E+02   -0.16784E+02 15930   0.384E+01    0.248E+01
DAV:   5    -0.880258872895E+03    0.21889E-01   -0.27979E+01 13900   0.174E+01    0.366E+01
DAV:   6    -0.880487697386E+03   -0.22882E+00   -0.56476E+00 15290   0.701E+00    0.289E+01
DAV:   7    -0.880595416344E+03   -0.10772E+00   -0.54802E-01 14190   0.195E+00    0.298E+01
DAV:   8    -0.880597809624E+03   -0.23933E-02   -0.47236E-02 19200   0.455E-01    0.304E+01
DAV:   9    -0.880661715090E+03   -0.63905E-01   -0.79583E-02 15100   0.156E+00    0.137E+01
DAV:  10    -0.880576859573E+03    0.84856E-01   -0.95684E-02 14240   0.198E+00    0.202E+01
DAV:  11    -0.880558653628E+03    0.18206E-01   -0.29913E-02 14080   0.846E-01    0.178E+01
DAV:  12    -0.880528077839E+03    0.30576E-01   -0.26891E-02 16260   0.675E-01    0.148E+01
DAV:  13    -0.880500870919E+03    0.27207E-01   -0.34579E-02 15300   0.120E+00    0.146E+01
DAV:  14    -0.880493734977E+03    0.71359E-02   -0.28516E-02 15200   0.116E+00    0.160E+01
DAV:  15    -0.880493153337E+03    0.58164E-03   -0.15410E-02 15410   0.118E+00    0.181E+01
DAV:  16    -0.880496894144E+03   -0.37408E-02   -0.65604E-03 15100   0.306E-01    0.193E+01
DAV:  17    -0.880497633907E+03   -0.73976E-03   -0.93554E-04 15030   0.109E-01    0.197E+01
DAV:  18    -0.880497810633E+03   -0.17673E-03   -0.13996E-04 14890   0.102E-01    0.198E+01
DAV:  19    -0.880496516294E+03    0.12943E-02   -0.49336E-04 14620   0.619E-01    0.195E+01
DAV:  20    -0.880499434530E+03   -0.29182E-02   -0.78535E-04 13400   0.392E-01    0.205E+01
DAV:  21    -0.880500605419E+03   -0.11709E-02   -0.44655E-04 15230   0.118E-01    0.210E+01
DAV:  22    -0.880498011184E+03    0.25942E-02   -0.58921E-04 13400   0.203E-01    0.203E+01
DAV:  23    -0.880494151021E+03    0.38602E-02   -0.25222E-03 13680   0.365E-01    0.180E+01
DAV:  24    -0.880493364900E+03    0.78612E-03   -0.20226E-03 15020   0.535E-01    0.161E+01
DAV:  25    -0.880493816007E+03   -0.45111E-03   -0.33755E-04 15500   0.183E-01    0.166E+01
DAV:  26    -0.880491189042E+03    0.26270E-02   -0.78701E-03 13280   0.135E+00    0.120E+01
DAV:  27    -0.880491503868E+03   -0.31483E-03   -0.16732E-03 16340   0.167E-01    0.121E+01
DAV:  28    -0.880491251142E+03    0.25273E-03   -0.54971E-04 14560   0.218E-01    0.120E+01
DAV:  29    -0.880490035932E+03    0.12152E-02   -0.39299E-04 14570   0.316E-01    0.126E+01
DAV:  30    -0.880489238379E+03    0.79755E-03   -0.64675E-04 14260   0.290E-01    0.135E+01
DAV:  31    -0.880489250829E+03   -0.12450E-04   -0.14731E-04 14660   0.512E-02    0.135E+01
DAV:  32    -0.880488958386E+03    0.29244E-03   -0.13846E-04 14320   0.341E-01    0.132E+01
DAV:  33    -0.880490345092E+03   -0.13867E-02   -0.21986E-03 15560   0.285E-01    0.116E+01
DAV:  34    -0.880490264745E+03    0.80347E-04   -0.82648E-04 16870   0.225E-01    0.108E+01
DAV:  35    -0.880489311016E+03    0.95373E-03   -0.31113E-03 15020   0.402E-01    0.904E+00
DAV:  36    -0.880489353917E+03   -0.42901E-04   -0.10198E-03 17340   0.187E-01    0.861E+00
DAV:  37    -0.880488924682E+03    0.42924E-03   -0.10039E-03 14740   0.325E-01    0.780E+00
DAV:  38    -0.880488418594E+03    0.50609E-03   -0.28499E-03 15270   0.335E-01    0.666E+00
DAV:  39    -0.880488602845E+03   -0.18425E-03   -0.66336E-04 15430   0.927E-02    0.662E+00
DAV:  40    -0.880488560966E+03    0.41878E-04   -0.68182E-05 13710   0.480E-02    0.670E+00
DAV:  41    -0.880488417346E+03    0.14362E-03   -0.10819E-04 14700   0.100E-01    0.643E+00
DAV:  42    -0.880488593705E+03   -0.17636E-03   -0.27149E-04 14790   0.115E-01    0.608E+00
DAV:  43    -0.880488582637E+03    0.11068E-04   -0.50388E-04 15040   0.276E-01    0.541E+00
DAV:  44    -0.880488236646E+03    0.34599E-03   -0.21627E-04 16650   0.164E-01    0.520E+00
DAV:  45    -0.880487799941E+03    0.43670E-03   -0.12422E-04 17180   0.126E-01    0.485E+00
DAV:  46    -0.880486351849E+03    0.14481E-02   -0.39946E-04 15080   0.308E-01    0.363E+00
DAV:  47    -0.880485294018E+03    0.10578E-02   -0.63667E-04 16010   0.260E-01    0.281E+00
DAV:  48    -0.880485327931E+03   -0.33913E-04   -0.14155E-04 14230   0.393E-02    0.279E+00
DAV:  49    -0.880485162451E+03    0.16548E-03   -0.48192E-05 14780   0.862E-02    0.273E+00
DAV:  50    -0.880484033177E+03    0.11293E-02   -0.72195E-04 15000   0.229E-01    0.180E+00
DAV:  51    -0.880483767021E+03    0.26616E-03   -0.39509E-04 16780   0.136E-01    0.146E+00
DAV:  52    -0.880483172211E+03    0.59481E-03   -0.96196E-04 16380   0.230E-01    0.288E-01
DAV:  53    -0.880483327125E+03   -0.15491E-03   -0.23387E-04 15290   0.942E-02    0.463E-01
DAV:  54    -0.880483339529E+03   -0.12404E-04   -0.37946E-05 13110   0.455E-02    0.437E-01
DAV:  55    -0.880483280735E+03    0.58795E-04   -0.21979E-05 12200   0.765E-02    0.304E-01
DAV:  56    -0.880483262533E+03    0.18202E-04   -0.16243E-05 11180   0.452E-02    0.193E-01
DAV:  57    -0.880483239307E+03    0.23226E-04   -0.14958E-05 11580   0.224E-02    0.152E-01
DAV:  58    -0.880483240052E+03   -0.74536E-06   -0.25972E-06  6620   0.104E-02
   1 F= -.88048324E+03 E0= -.88045470E+03  d E =-.570717E-01
 E-fermi :   9.1484
```

With that density and the kinetic-energy density held, the levels were found again on a mesh of 11×8×4, where the electrons fill them to 9.1489 eV. That mesh gives:

| Gaussians' width (eV) | States per eV, spin and cell at the Fermi level |
| --- | --- |
| 0.05 | 2.9434 |
| 0.1 | 2.6356 |
| 0.15 | 2.7418 |
| 0.2 | 2.9719 |
| 0.3 | 3.4034 |

With Gaussians of 0.1 eV, from −1 to +1 eV about the Fermi level in steps of 0.05 eV, it is:

```
7.974 7.596 7.027 6.451 6.041 5.808 5.618 5.352 5.032 4.793 4.735 4.815 4.866 4.713 4.276 3.626 2.958 2.491 2.335 2.433 2.636 2.819 2.960 3.107 3.308 3.543 3.746 3.869 3.933 4.019 4.214 4.553 5.004 5.494 5.948 6.311 6.555 6.697 6.796 6.913 7.065
```

λ and the Sommerfeld coefficient take the density of states at 0.05 eV, 0.245 per eV and atom, the narrowest width that agrees within a tenth with the 0.235 of the carriers' calculation, which interpolates the bands and smears them as at 300 K. Their difference is taken as its error, which that choice keeps under a tenth.

### The main supercell, of 48 atoms

Its vectors are 7.91, 7.91 and 14.26 Å long. The potential's phonons, in THz, are:

```
1.59 1.61 1.69 1.92 1.95 1.96 2.03 2.21 2.23 2.31 2.33 2.38 2.41 2.43 2.48 2.55
2.63 2.65 2.66 2.66 2.70 2.80 2.81 3.13 3.15 3.19 3.21 3.25 3.26 3.27 3.28 3.30
3.43 3.45 3.46 3.47 3.47 3.49 3.50 3.52 3.54 3.54 3.55 3.57 3.57 3.58 3.59 3.60
3.68 3.80 3.83 3.83 3.85 3.88 3.88 3.89 3.89 3.90 3.94 3.95 3.96 3.98 4.00 4.01
4.04 4.16 4.17 4.24 4.26 4.26 4.27 4.35 4.42 4.49 4.51 4.54 4.56 4.56 4.57 4.58
4.61 4.62 4.62 4.67 4.68 4.73 4.75 4.76 4.78 4.82 4.84 4.86 4.87 4.92 4.92 5.07
5.24 5.28 5.29 5.29 5.30 5.32 5.33 5.33 5.36 5.47 5.48 5.49 5.50 5.58 5.61 5.62
5.63 5.66 5.66 5.67 5.69 5.84 5.85 5.92 6.12 6.26 6.26 6.29 6.30 6.45 6.46 6.48
6.49 6.57 6.59 6.92 6.97 7.83 7.85 7.86 7.87 7.88 7.88 7.89 7.91
```

| Group | Modes | From (THz) | To (THz) | Geometric mean (THz) | Share on Ga | Share on Lu | Share on W |
| --- | --- | --- | --- | --- | --- | --- | --- |
| 1 | 14 | 1.59 | 2.43 | 2.05 | 0.31 | 0.55 | 0.14 |
| 2 | 18 | 2.48 | 3.30 | 2.93 | 0.26 | 0.33 | 0.41 |
| 3 | 40 | 3.43 | 4.35 | 3.80 | 0.15 | 0.16 | 0.69 |
| 4 | 48 | 4.42 | 5.92 | 5.09 | 0.34 | 0.06 | 0.60 |
| 5 | 21 | 6.12 | 7.91 | 6.97 | 0.77 | 0.02 | 0.21 |

At rest, on a 4×4×2 mesh of 16 distinct wave vectors, VASP gave the lines below. Each batch of displaced runs had its own run at rest, so n and P can differ in their last digits from those shown.

```
       N       E                     dE             d eps       ncg     rms          rms(c)
DAV:   1    -0.181203107897E+04   -0.18120E+04   -0.13760E+02 20805   0.471E+01    0.515E+01
DAV:   2    -0.192173855821E+04   -0.10971E+03   -0.99568E+02 20880   0.107E+02    0.114E+02
DAV:   3    -0.174613803316E+04    0.17560E+03   -0.44918E+02 20250   0.357E+01    0.496E+01
DAV:   4    -0.175968066635E+04   -0.13543E+02   -0.10377E+02 19335   0.181E+01    0.131E+02
DAV:   5    -0.176150944415E+04   -0.18288E+01   -0.14100E+01 19185   0.868E+00    0.170E+02
DAV:   6    -0.176107751918E+04    0.43192E+00   -0.33061E+00 20805   0.509E+00    0.111E+02
DAV:   7    -0.176123963344E+04   -0.16211E+00   -0.18075E+00 18510   0.539E+00    0.642E+01
DAV:   8    -0.176128317859E+04   -0.43545E-01   -0.34143E-01 21330   0.219E+00    0.566E+01
DAV:   9    -0.176128552338E+04   -0.23448E-02   -0.10358E-01 20055   0.735E-01    0.544E+01
DAV:  10    -0.176129882874E+04   -0.13305E-01   -0.14578E-02 22950   0.400E-01    0.554E+01
DAV:  11    -0.176118951300E+04    0.10932E+00   -0.99012E-02 18465   0.149E+00    0.415E+01
DAV:  12    -0.176109641126E+04    0.93102E-01   -0.10160E-01 18675   0.993E-01    0.293E+01
DAV:  13    -0.176108825292E+04    0.81583E-02   -0.19766E-02 22080   0.698E-01    0.268E+01
DAV:  14    -0.176107958452E+04    0.86684E-02   -0.53818E-03 20040   0.281E-01    0.248E+01
DAV:  15    -0.176106883755E+04    0.10747E-01   -0.38039E-03 18600   0.365E-01    0.222E+01
DAV:  16    -0.176104200053E+04    0.26837E-01   -0.26386E-02 19260   0.680E-01    0.137E+01
DAV:  17    -0.176103350287E+04    0.84977E-02   -0.14311E-02 20595   0.607E-01    0.939E+00
DAV:  18    -0.176103418574E+04   -0.68286E-03   -0.33039E-03 18615   0.125E-01    0.949E+00
DAV:  19    -0.176103423353E+04   -0.47791E-04   -0.36420E-04 20295   0.364E-02    0.947E+00
DAV:  20    -0.176103143578E+04    0.27977E-02   -0.11069E-03 18435   0.206E-01    0.762E+00
DAV:  21    -0.176103070833E+04    0.72745E-03   -0.38968E-04 20715   0.190E-01    0.698E+00
DAV:  22    -0.176103103400E+04   -0.32567E-03   -0.10216E-04 18075   0.178E-01    0.680E+00
DAV:  23    -0.176103205660E+04   -0.10226E-02   -0.89783E-04 19095   0.546E-01    0.628E+00
DAV:  24    -0.176103329626E+04   -0.12397E-02   -0.11804E-03 22140   0.346E-01    0.608E+00
DAV:  25    -0.176103332913E+04   -0.32865E-04   -0.53192E-04 17685   0.419E-02    0.608E+00
DAV:  26    -0.176103347269E+04   -0.14356E-03   -0.36587E-05 14370   0.957E-02    0.592E+00
DAV:  27    -0.176103466881E+04   -0.11961E-02   -0.93824E-04 18825   0.568E-01    0.546E+00
DAV:  28    -0.176103708796E+04   -0.24192E-02   -0.19642E-03 20100   0.569E-01    0.559E+00
DAV:  29    -0.176103803933E+04   -0.95137E-03   -0.22003E-03 21495   0.227E-01    0.544E+00
DAV:  30    -0.176104068302E+04   -0.26437E-02   -0.11258E-03 18840   0.382E-01    0.532E+00
DAV:  31    -0.176103924990E+04    0.14331E-02   -0.27963E-03 18930   0.277E-01    0.392E+00
DAV:  32    -0.176103010030E+04    0.91496E-02   -0.87383E-03 18855   0.122E+00    0.234E+00
DAV:  33    -0.176102731718E+04    0.27831E-02   -0.16072E-02 21180   0.133E+00    0.138E+00
DAV:  34    -0.176102792923E+04   -0.61205E-03   -0.11220E-02 20010   0.210E-01    0.105E+00
DAV:  35    -0.176102788895E+04    0.40280E-04   -0.91454E-04 19155   0.109E-01    0.966E-01
DAV:  36    -0.176102835336E+04   -0.46441E-03   -0.28307E-04 17205   0.285E-01    0.112E+00
DAV:  37    -0.176102897323E+04   -0.61987E-03   -0.11796E-03 20445   0.551E-01    0.121E+00
DAV:  38    -0.176102704788E+04    0.19253E-02   -0.19431E-03 19875   0.609E-01    0.807E-01
DAV:  39    -0.176102633838E+04    0.70950E-03   -0.12337E-03 20625   0.438E-01    0.769E-01
DAV:  40    -0.176102636909E+04   -0.30710E-04   -0.67182E-04 21120   0.966E-02    0.750E-01
DAV:  41    -0.176102632065E+04    0.48445E-04   -0.12384E-04 13485   0.121E-01    0.784E-01
DAV:  42    -0.176102616276E+04    0.15788E-03   -0.16493E-04 18750   0.153E-01    0.678E-01
DAV:  43    -0.176102616153E+04    0.12306E-05   -0.11761E-04 18600   0.102E-01    0.627E-01
DAV:  44    -0.176102610217E+04    0.59358E-04   -0.10417E-04 20160   0.778E-02    0.502E-01
DAV:  45    -0.176102608062E+04    0.21555E-04   -0.32522E-05 13590   0.867E-02    0.431E-01
DAV:  46    -0.176102597579E+04    0.10483E-03   -0.10641E-04 19035   0.118E-01    0.300E-01
DAV:  47    -0.176102600595E+04   -0.30157E-04   -0.66933E-05 16290   0.621E-02    0.253E-01
DAV:  48    -0.176102601912E+04   -0.13176E-04   -0.47659E-05 12945   0.185E-02    0.236E-01
DAV:  49    -0.176102601559E+04    0.35337E-05   -0.36045E-06  8865   0.186E-02
   1 F= -.17610260E+04 E0= -.17609749E+04  d E =-.102139E+00
 E-fermi :   9.1267
```

The root mean square force is 0.021 eV/Å. The levels within 0.45 eV of the Fermi level, measured from it, are:

```
(0.125, −0.375, −0.25): −0.421 −0.221 0.234 0.376
(0.125, −0.375, 0.25): −0.423 −0.420 −0.388 0.013 0.229 0.235 0.364 0.436
(0.125, −0.125, −0.25): −0.329 −0.278 0.362 0.362 0.438 0.446
(0.125, −0.125, 0.25): −0.394 −0.294 −0.278 0.078 0.345 0.345 0.349
(0.125, 0.125, −0.25): −0.447 −0.092 0.173 0.174 0.180
(0.125, 0.125, 0.25): −0.447 −0.092 0.173 0.174 0.180
(0.125, 0.375, −0.25): −0.193 −0.024 0.076 0.324 0.422
(0.125, 0.375, 0.25): −0.226 −0.066 0.108 0.246
(0.375, −0.375, −0.25): −0.390 −0.390 −0.342 −0.342 −0.317 −0.309 −0.145 −0.145 0.062
(0.375, −0.375, 0.25): −0.421 −0.421 −0.379 −0.379 −0.294 −0.191 −0.189 −0.189 −0.040 0.233
(0.375, −0.125, −0.25): −0.421 −0.221 0.234 0.376
(0.375, −0.125, 0.25): −0.423 −0.420 −0.388 0.013 0.229 0.235 0.364 0.436
(0.375, 0.125, −0.25): −0.226 −0.066 0.108 0.246
(0.375, 0.125, 0.25): −0.193 −0.024 0.076 0.324 0.422
(0.375, 0.375, −0.25): −0.418 −0.353 −0.340 −0.322 −0.304 −0.259 −0.249 0.007 0.282 0.447
(0.375, 0.375, 0.25): −0.418 −0.353 −0.340 −0.322 −0.304 −0.259 −0.249 0.007 0.282 0.447
```

With Gaussians of 0.15 eV this mesh has n = 5.0677 states per eV and spin, and its pairs of different states have the weight P = 20.7205 per eV².

As an example of the elements, these are the sizes in meV of pattern 1's ΔH among the levels nearest the Fermi level at (0.375, −0.375, 0.25), which lie at −0.294, −0.191, −0.189, −0.189, −0.040 and 0.233 eV:

```
Group 1
   1.77    2.33    1.27    1.70    0.96    4.06
   2.33    4.11    4.16    4.12    1.82    5.68
   1.27    4.16    0.15    2.68    3.15    3.51
   1.70    4.12    2.68    1.19    4.34    0.91
   0.96    1.82    3.15    4.34    3.36    2.38
   4.06    5.68    3.51    0.91    2.38    2.66
Group 2
   6.86    2.58    1.26    3.51    1.57    1.78
   2.58    3.26    5.60    5.73    3.18    6.64
   1.26    5.60    1.78    0.63    2.05    5.29
   3.51    5.73    0.63    4.15    9.47    6.41
   1.57    3.18    2.05    9.47    0.65    3.55
   1.78    6.64    5.29    6.41    3.55    5.53
Group 3
   7.51   12.02    2.73    4.74   15.38    8.26
  12.02    0.93   12.35   15.63    1.92    2.66
   2.73   12.35   10.70    1.01   14.60    4.73
   4.74   15.63    1.01   10.93   13.04   10.03
  15.38    1.92   14.60   13.04   17.81   13.60
   8.26    2.66    4.73   10.03   13.60    3.51
Group 4
   2.52    7.05    6.17    3.70    1.29    4.01
   7.05   15.41    6.62    7.36    2.91    3.94
   6.17    6.62   14.85    1.19    1.05    4.78
   3.70    7.36    1.19    1.31    2.27    6.76
   1.29    2.91    1.05    2.27    1.22    2.19
   4.01    3.94    4.78    6.76    2.19    2.08
Group 5
   0.75    3.38    3.18    3.33    2.69    1.72
   3.38    1.25    2.64    0.95    2.12    4.59
   3.18    2.64    8.00    0.92    3.79    2.98
   3.33    0.95    0.92    3.79    2.30    5.91
   2.69    2.12    3.79    2.30    1.00    2.17
   1.72    4.59    2.98    5.91    2.17    2.75
```

Pattern 1. VASP's last line for each group, forward and then reversed:

```
   1 F= -.17610112E+04 E0= -.17609601E+04  d E =-.102156E+00
   1 F= -.17610118E+04 E0= -.17609607E+04  d E =-.102227E+00
   1 F= -.17609923E+04 E0= -.17609407E+04  d E =-.103148E+00
   1 F= -.17609872E+04 E0= -.17609363E+04  d E =-.101732E+00
   1 F= -.17609367E+04 E0= -.17608851E+04  d E =-.103053E+00
   1 F= -.17609453E+04 E0= -.17608938E+04  d E =-.102946E+00
   1 F= -.17609304E+04 E0= -.17608793E+04  d E =-.102119E+00
   1 F= -.17609321E+04 E0= -.17608801E+04  d E =-.103948E+00
   1 F= -.17609776E+04 E0= -.17609262E+04  d E =-.102764E+00
   1 F= -.17609774E+04 E0= -.17609265E+04  d E =-.101813E+00
```

| Group | A² (meV) | DFT's work (meV) | S (meV²/eV²) | D (meV²) | Mean square (meV²) | Its λ |
| --- | --- | --- | --- | --- | --- | --- |
| 1 | 1.7005 | 29.74 | 459.248 | 4.669 | 18.785 | 0.0520 |
| 2 | 3.2382 | 73.52 | 383.730 | 17.818 | 18.384 | 0.0268 |
| 3 | 3.4569 | 169.85 | 1003.770 | 54.076 | 49.493 | 0.0687 |
| 4 | 3.3135 | 189.52 | 585.065 | 37.180 | 29.937 | 0.0445 |
| 5 | 4.2769 | 97.97 | 407.926 | 8.075 | 17.439 | 0.0220 |

Pattern 2. VASP's last line for each group, forward and then reversed:

```
   1 F= -.17610087E+04 E0= -.17609574E+04  d E =-.102469E+00
   1 F= -.17610081E+04 E0= -.17609572E+04  d E =-.101874E+00
   1 F= -.17609875E+04 E0= -.17609366E+04  d E =-.101750E+00
   1 F= -.17609920E+04 E0= -.17609405E+04  d E =-.103093E+00
   1 F= -.17609431E+04 E0= -.17608920E+04  d E =-.102319E+00
   1 F= -.17609473E+04 E0= -.17608954E+04  d E =-.103774E+00
   1 F= -.17608856E+04 E0= -.17608340E+04  d E =-.103202E+00
   1 F= -.17608945E+04 E0= -.17608426E+04  d E =-.103788E+00
   1 F= -.17609566E+04 E0= -.17609053E+04  d E =-.102505E+00
   1 F= -.17609573E+04 E0= -.17609062E+04  d E =-.102224E+00
```

| Group | A² (meV) | DFT's work (meV) | S (meV²/eV²) | D (meV²) | Mean square (meV²) | Its λ |
| --- | --- | --- | --- | --- | --- | --- |
| 1 | 2.0725 | 36.47 | 714.988 | 7.255 | 29.234 | 0.0663 |
| 2 | 3.2768 | 73.77 | 338.270 | 15.962 | 16.251 | 0.0234 |
| 3 | 3.2700 | 162.28 | 918.205 | 51.573 | 45.702 | 0.0671 |
| 4 | 4.7451 | 272.71 | 1086.736 | 66.692 | 55.181 | 0.0572 |
| 5 | 6.0728 | 138.43 | 399.180 | 10.966 | 17.657 | 0.0157 |

Pattern 3. VASP's last line for each group, forward and then reversed:

```
   1 F= -.17610119E+04 E0= -.17609608E+04  d E =-.102193E+00
   1 F= -.17610111E+04 E0= -.17609601E+04  d E =-.102080E+00
   1 F= -.17609854E+04 E0= -.17609347E+04  d E =-.101363E+00
   1 F= -.17609892E+04 E0= -.17609374E+04  d E =-.103522E+00
   1 F= -.17608834E+04 E0= -.17608310E+04  d E =-.104825E+00
   1 F= -.17608890E+04 E0= -.17608381E+04  d E =-.101861E+00
   1 F= -.17609139E+04 E0= -.17608623E+04  d E =-.103181E+00
   1 F= -.17609063E+04 E0= -.17608546E+04  d E =-.103301E+00
   1 F= -.17608881E+04 E0= -.17608365E+04  d E =-.103212E+00
   1 F= -.17608878E+04 E0= -.17608369E+04  d E =-.101849E+00
```

| Group | A² (meV) | DFT's work (meV) | S (meV²/eV²) | D (meV²) | Mean square (meV²) | Its λ |
| --- | --- | --- | --- | --- | --- | --- |
| 1 | 1.6972 | 29.66 | 564.362 | 4.569 | 22.850 | 0.0633 |
| 2 | 3.5274 | 78.30 | 332.219 | 30.976 | 18.914 | 0.0253 |
| 3 | 5.7403 | 278.25 | 1387.891 | 69.232 | 67.397 | 0.0563 |
| 4 | 4.0510 | 233.19 | 953.140 | 94.350 | 55.326 | 0.0672 |
| 5 | 12.1365 | 277.88 | 794.602 | 30.359 | 36.795 | 0.0164 |

Here N = 2 × 2.9434 = 5.8867 per eV, which is kept at every width. Averaged over the patterns:

| Group | r | Frequency times √r (THz) | λ at 0.05 eV | λ at 0.1 eV | λ at 0.15 eV | λ at 0.2 eV | λ at 0.3 eV |
| --- | --- | --- | --- | --- | --- | --- | --- |
| 1 | 1.252 | 2.30 | 0.0482 | 0.0711 | 0.0605 | 0.0488 | 0.0399 |
| 2 | 1.248 | 3.27 | 0.0277 | 0.0283 | 0.0251 | 0.0241 | 0.0233 |
| 3 | 1.227 | 4.21 | 0.0554 | 0.0596 | 0.0640 | 0.0665 | 0.0690 |
| 4 | 1.196 | 5.56 | 0.0449 | 0.0481 | 0.0563 | 0.0575 | 0.0556 |
| 5 | 1.089 | 7.27 | 0.0130 | 0.0187 | 0.0181 | 0.0157 | 0.0133 |
| Sum |  |  | 0.1892 | 0.2258 | 0.2241 | 0.2126 | 0.2012 |

### The coupling and the temperature

| Gaussians' width (eV) | States per eV and atom at the Fermi level | λ in 48 atoms, at a fixed density of states |
| --- | --- | --- |
| 0.05 | 0.2453 | 0.189 |
| 0.1 | 0.2196 | 0.226 |
| 0.15 | 0.2285 | 0.224 |
| 0.2 | 0.2477 | 0.213 |
| 0.3 | 0.2836 | 0.201 |

The main supercell's patterns give 0.214, 0.230 and 0.229 at 0.15 eV, and their mean is λ = 0.224. Each group's standard deviation over the patterns, as a share of its mean, is 0.13, 0.07, 0.10, 0.20 and 0.19. Times its part of λ and over √3, these give 0.0044, 0.0010, 0.0039, 0.0066 and 0.0020, which in quadrature are the sampling error. The other errors are the average's largest change over the widths at which its mesh keeps half its density of states, and the density of states' error, given above:

| Sampling | Difference from the smaller cell, its sampling included | Gaussians' width in the average | In the density of states | In quadrature |
| --- | --- | --- | --- | --- |
| 0.009 | not tested | 0.035 | 0.010 | 0.037 |

At 47.99 K for each THz the groups' frequencies are 110, 157, 202, 267 and 349 K. Weighted by their parts of λ, their logarithmic mean is ω_log = 187 K and their root mean square is ω₂ = 213 K.

Allen and Dynes's formula is Tc = f₁ f₂ (ω_log/1.2) exp[−1.04 (1 + λ)/(λ − μ* (1 + 0.62 λ))], with f₁ = [1 + (λ/(2.46 (1 + 3.8 μ*)))^(3/2)]^(1/3) and f₂ = 1 + (ω₂/ω_log − 1) λ²/(λ² + (1.82 (1 + 6.3 μ*) ω₂/ω_log)²). It is zero where the denominator isn't positive. For μ* = 0.1 the denominator is 0.110, f₁ = 1.006 and f₂ = 1.001. In K, at λ and at the two ends of its bar:

| Coulomb repulsion μ*, a setting | At λ = 0.22 | At λ = 0.19 | At λ = 0.26 |
| --- | --- | --- | --- |
| 0 | 0.54 | 0.21 | 1.0 |
| 0.1 | under 0.01 | under 0.01 | 0.02 |
| 0.13 | under 0.01 | under 0.01 | under 0.01 |
| 0.16 | under 0.01 | under 0.01 | under 0.01 |

The electrons' heat capacity is γT, with γ = (π²k²/3) × 0.2453 per eV and atom × (1 + λ) = 0.708 mJ/K² for a mole of atoms.

The density's relative error, 0.044, moves both factors, and λ's other errors come to 0.036, so γ's bar is 0.578 × √(0.036² + [0.044 × (1 + 2λ)]²) = 0.042 mJ/K².

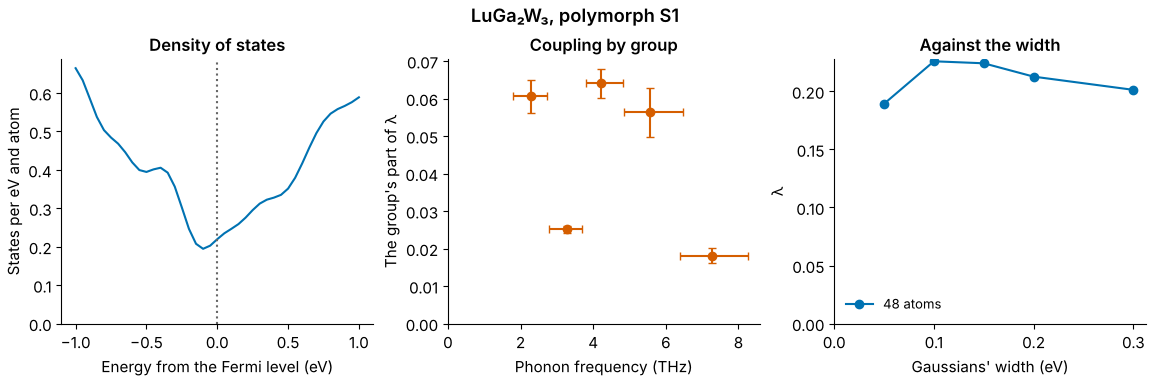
The density of states of both spins, with Gaussians of 0.1 eV (left). Each group of phonons' part of the coupling λ in the main supercell, with its range of frequencies and its sampling error (middle). The whole of λ against the width of the Gaussians that stand for the Fermi surface, at a fixed density of states (right).

### Limits

The main supercell holds 2 of the phonons' wave vectors.

A supercell of 144 atoms was begun, but no pattern of it ended, so λ's change with the cell's size is untested.

The Coulomb repulsion μ* wasn't calculated, so the temperature is given for several settings, and always with the same mean phonon.

Every mode takes its group's mean correction to the stiffness, though the coupling itself softens the modes that couple most. Using the mean therefore tends to underestimate λ, which no bar covers.

The theory is isotropic and harmonic. Spin polarisation, spin fluctuations and spin–orbit coupling are left out, and no bar covers those or the functional's error.

### Wall time and hardware

Phonons by finite displacements in PET-MAD, supercells of 144 and 48 atoms: 92 s of wall time on 16 virtual x86-64 CPUs (AMD EPYC), loading included
VASP, r²SCAN+rVV10, 24 atoms on 176 wave vectors: 3863 s of wall time on 60 virtual x86-64 CPUs
VASP, r²SCAN+rVV10, displaced supercell of 48 atoms on 16 wave vectors: a median of 815 s of wall time each over 30 runs, on 60 virtual x86-64 CPUs
